# The vibrations of Sr6Eu3Mn2CoCl24

The nominal charges in Sr6Eu3Mn2CoCl24 are Sr +2, Eu +2, Mn +2, Co +2 and Cl -1. These are the harmonic vibrations of its low states, in a learned interatomic potential.

## S1, at 0.0 meV/atom

Harmonic phonons, in a supercell of 108 atoms: the mean frequency is 4.32 THz and the highest 10.44 THz.
At the few wave vectors tested for instability, no mode lies below 0.3i THz.
The zero-point energy is 26.8 meV/atom. The vibrational free energy is -36.1 meV/atom at 300 K and -368.8 at 900 K, with entropies of 4.54 and 7.77 k per atom.

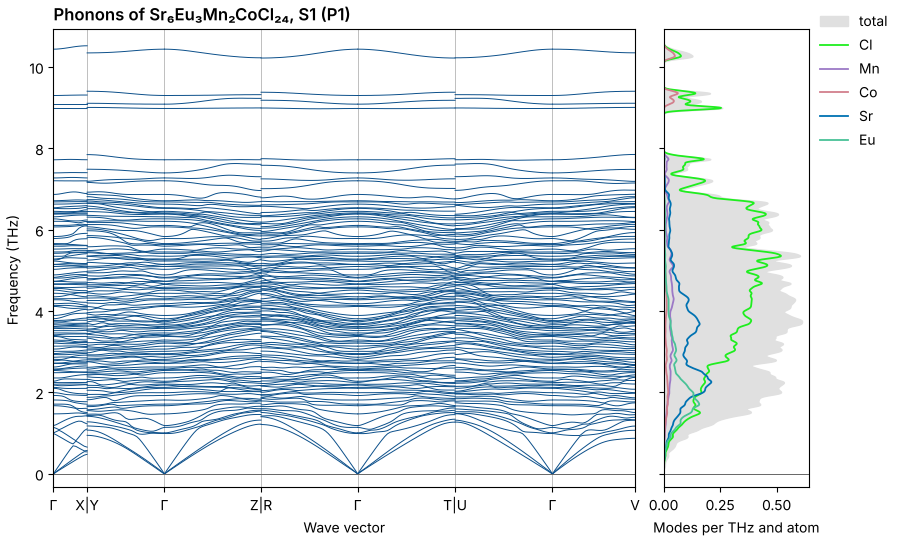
The phonon dispersion of S1, the lowest state, and its density of states by element, from finite displacements in a supercell of 576 atoms in the learned potential, with no splitting of longitudinal and transverse optical modes at Γ. No branch is imaginary. The top tenth of the frequency range, which ends near 10.5 THz, is 60% Cl and 39% Co by kinetic energy, and the lowest 15% of the modes are 36% Cl, 30% Eu and 26% Sr.

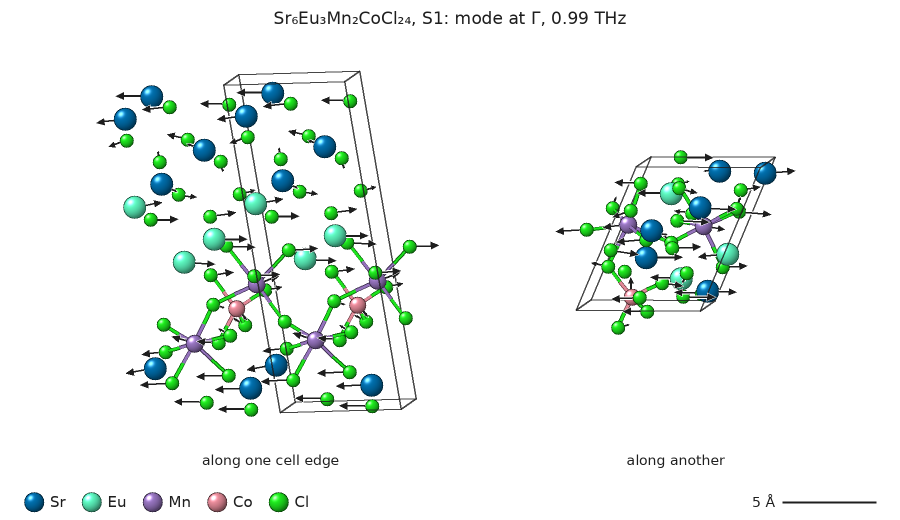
The lowest optical mode at Γ, in S1: 0.99 THz (33 cm⁻¹). By kinetic energy it is 40% Cl, 28% Eu and 26% Sr. The arrows give the atoms' displacements, much enlarged and seen along two edges of the cell. Those under 15% of the largest are left out.

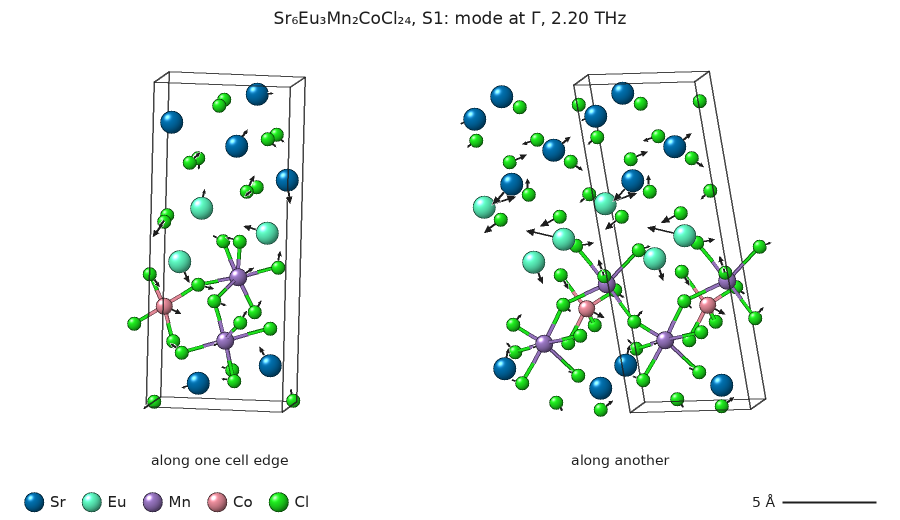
The mode at Γ in which Eu carries most of the motion, in S1: 2.20 THz (73 cm⁻¹). By kinetic energy it is 58% Eu, 21% Cl and 16% Sr. The arrows give the atoms' displacements, much enlarged and seen along two edges of the cell. Those under 15% of the largest are left out.

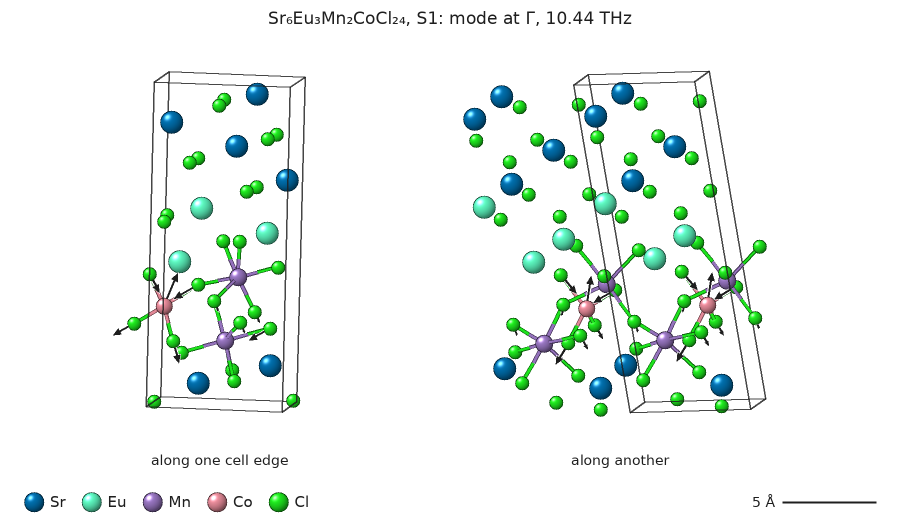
The highest mode at Γ, in S1: 10.44 THz (348 cm⁻¹). By kinetic energy it is 60% Cl and 39% Co. The arrows give the atoms' displacements, much enlarged and seen along two edges of the cell. Those under 15% of the largest are left out.

## S52, at +1.7 meV/atom

Harmonic phonons, in a supercell of 72 atoms: the mean frequency is 4.29 THz and the highest 9.07 THz.
This small supercell only interpolates most wave vectors, so imaginary modes in it are weak evidence of instability. They came out at q = (0, 0.5, 0), 0.50i THz (its cell is too large to follow); q = (0, 0.5, 0.5), 0.46i THz (its cell is too large to follow).
On the mesh, 0.1% of the modes came out below 0.3i THz. Imaginary modes count as real in what follows.
The zero-point energy is 26.6 meV/atom. The vibrational free energy is -37.8 meV/atom at 300 K and -373.8 at 900 K, with entropies of 4.60 and 7.84 k per atom.

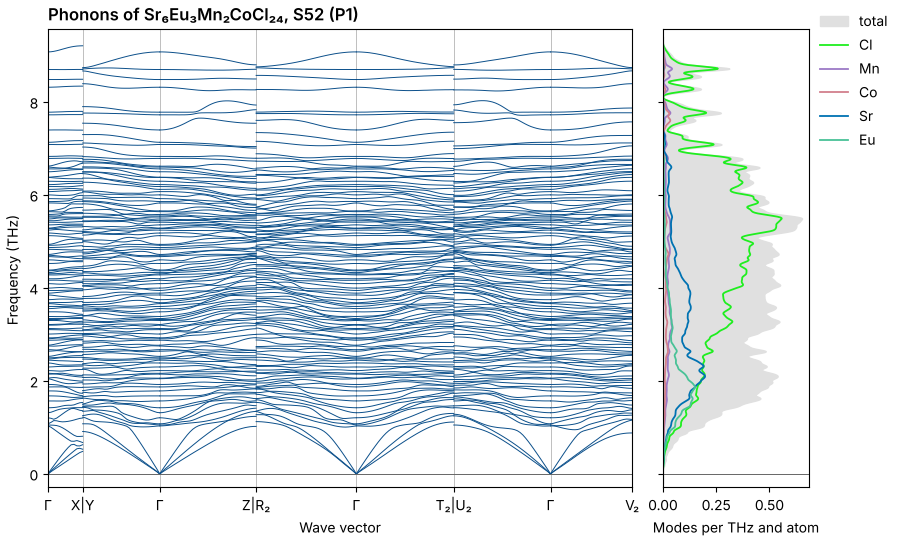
The phonon dispersion of S52, at +1.7 meV/atom, and its density of states by element, from finite displacements in a supercell of 576 atoms in the learned potential, with no splitting of longitudinal and transverse optical modes at Γ. No branch is imaginary. The search's smaller supercell had given 0.50i THz at q = (0, 0.5, 0), which this one doesn't bear out. The top tenth of the frequency range, which ends near 9.2 THz, is 80% Cl by kinetic energy, and the lowest 15% of the modes are 37% Cl, 30% Eu and 27% Sr.
